# The orderings of TaTi4NbVPS16Cl4 on framework F1

The nominal charges in TaTi4NbVPS16Cl4 are Ta +5, Ti +4, Nb +5, V +5, P +5, S -2 and Cl -1. This lists ways in which its elements can be arranged on one framework, each relaxed, atoms and cell together. These energies come from a learned interatomic potential, not from DFT, and are for static structures at zero pressure.

Framework F1 was taken from state S11. In its cell of 56 atoms, P, Ti, V, Nb and Ta share sites, which gives 32432400 arrangements. With the shared sites taken as alike it has space group Pm, and 4 symmetry operations map the cell on itself. 2442 distinct ones were relaxed. A lattice cluster expansion proposed most of them, by importance sampling, but every energy is the potential's own.

The mean cell, in Å and degrees: a 10.269, b 11.090, c 11.097, α 76.1, β 69.2, γ 69.3
Its other atoms, in fractional coordinates:
S 0.274 0.259 0.510
S 0.731 0.355 0.861
S 0.371 0.426 0.681
S 0.633 0.189 0.694
S 0.494 0.208 0.464
S 0.511 0.406 0.912
S 0.087 0.557 0.563
S 0.913 0.306 0.559
S 0.273 0.007 0.761
S 0.731 0.606 0.612
S 0.372 0.175 0.931
S 0.636 0.439 0.442
S 0.493 0.960 0.714
S 0.509 0.659 0.662
S 0.160 0.741 0.749
S 0.912 0.056 0.813
S 0.272 0.754 0.017
S 0.730 0.855 0.362
S 0.370 0.926 0.181
S 0.633 0.689 0.194
S 0.493 0.709 0.963
S 0.509 0.906 0.409
S 0.089 0.058 0.065
S 0.912 0.808 0.060
S 0.272 0.507 0.265
S 0.731 0.108 0.111
S 0.371 0.676 0.431
S 0.637 0.937 0.943
S 0.493 0.457 0.214
S 0.510 0.157 0.162
S 0.160 0.239 0.245
S 0.912 0.555 0.313
Cl 0.091 0.313 0.816
Cl 0.847 0.121 0.378
Cl 0.150 0.491 0.994
Cl 0.850 0.871 0.623
Cl 0.091 0.810 0.320
Cl 0.851 0.620 0.878
Cl 0.152 0.988 0.497
Cl 0.850 0.374 0.124
The shared sites:
1 0.382 0.195 0.699
2 0.633 0.421 0.672
3 0.887 0.097 0.602
4 0.117 0.543 0.764
5 0.376 0.447 0.453
6 0.631 0.166 0.924
7 0.895 0.340 0.344
8 0.119 0.259 0.048
9 0.372 0.694 0.202
10 0.626 0.920 0.172
11 0.886 0.599 0.105
12 0.118 0.043 0.267
13 0.378 0.947 0.952
14 0.632 0.665 0.422
15 0.898 0.842 0.844
16 0.115 0.760 0.551

Each line gives the elements on the shared sites in that order, the space group before relaxing if it isn't P1, the number of arrangements that symmetry makes the same as this one, the relaxed volume in Å³/atom, and the energy in meV per atom above the lowest state of TaTi4NbVPS16Cl4 that the search found. These are the 100 lowest of the 2442, in no order.

Ti Ti P Ti Ta Nb V Ti Ti Ta P Ti Nb Ti Ti V, ×4, 19.60, +5.4
Ti Ta P Ti Ta Ti V Ti Ti Nb P Ti Ti Nb Ti V, ×4, 19.58, +7.2
Ta Ti P Ti Ti Nb V Ti Ti Nb P Ti Ta Ti V Ti, ×4, 19.62, +7.5
Ti Ti P Ti Nb Nb V Ti Ti Ti P Ti Ta Ta V Ti, ×4, 19.62, +3.3
Ti Ti P V Nb Ta V Ti Ti Nb P Ti Ti Ta Ti Ti, ×4, 19.57, +6.8
Ti Ta P Ti Nb Ti V Ti Nb Ti P Ti Ti Ta V Ti, ×4, 19.61, +7.0
Ti Ta P Ti Ti Nb V Ti Ti Ta P Ti Nb Ti V Ti, ×4, 19.60, +3.0
Ti Ti P Ti Ta Nb V Ti Ti Ta P Ti Ti Nb V Ti, ×4, 19.61, +4.8
Ti Nb P Ti Ta Nb Ti Ti Ti Ta P V Ti Ti V Ti, ×4, 19.59, +7.1
Ti Ti P Ti Ta Ti Ti Ti Ti Nb P V Ta Nb V Ti, ×4, 19.60, +5.7
Ti Ta P V Ta Ti V Ti Ti Ti P Ti Nb Nb Ti Ti, ×4, 19.60, +4.8
Ti Ti P Ti Ta Nb Ti Ti Ti Ta P V Nb Ti V Ti, ×4, 19.59, +4.2
Ti Nb P V Nb Ta V Ti Ti Ti P Ti Ta Ti Ti Ti, ×4, 19.59, +7.0
Ti Ti P V Ta Nb V Ti Ti Ta P Ti Nb Ti Ti Ti, ×4, 19.60, +5.3
Ti Ti P Ti Nb Nb V Ti Ta Ta P Ti Ti Ti V Ti, ×4, 19.61, +6.4
Ti Nb P Ti Ti Ta V Ti Nb Ti P Ti Ta Ti V Ti, ×4, 19.61, +7.5
Ti Nb P V Ta Nb V Ti Ti Ta P Ti Ti Ti Ti Ti, ×4, 19.58, +6.7
Ti Nb P Ti Ta Ti V Ti Ti Nb P Ti Ti Ta V Ti, ×4, 19.62, +5.9
Ti Ti P Ti Nb Ta V Ti Ti Nb P Ti Ti Ta Ti V, ×4, 19.58, +6.5
Nb Ti P Ti Ta Ti V Ti Ti Nb P Ti Ta Ti V Ti, ×4, 19.61, +6.7
Ti Ta P Ti Nb Nb V Ti Ti Ti P Ti Ta Ti V Ti, ×4, 19.61, +3.4
Ti Nb P Ti Ta Ti V Ti Ti Ti P Ti Ta Nb Ti V, ×4, 19.61, +3.0
Ti Ta P Ti Ta Nb Ti V Ti Nb P Ti Ti Ti V Ti, ×4, 19.59, +7.3
Ti Nb P V Nb Ti V Ti Ti Ta P Ti Ta Ti Ti Ti, ×4, 19.60, +7.0
Ti Ta P Ti Ti Nb V Ti Ti Nb P Ti Ta Ti V Ti, ×4, 19.62, +2.8
Ti Ta P Ti Ta Nb Ti Ti Ti Nb P V Ti Ti V Ti, ×4, 19.59, +7.2
Ti Ti P Ti Ta Nb Ti Ti Ti Ti P V Nb Ta V Ti, ×4, 19.59, +7.3
Ti Ti P Ti Ta Ta V V Ti Nb P Ti Nb Ti Ti Ti, ×4, 19.56, +7.5
Ti Ta P Ti Ti Nb V Ti Ti Ti P Ti Nb Ta V Ti, ×4, 19.60, +4.0
Nb Ti P Ti Ta Ta V Ti Ti Ti P Ti Nb Ti V Ti, ×4, 19.61, +7.5
Ta Ti P Ti Ti Nb V Ti Ti Ta P Ti Nb Ti V Ti, ×4, 19.61, +6.9
Ti Ti P Ti Nb Ta V Ti Nb Ti P Ti Ti Ta V Ti, ×4, 19.62, +6.4
Ti Ti P Ti Ti Ta V Ti Ti Nb P Ti Ta Nb V Ti, ×4, 19.62, +4.0
Ti Ti P Ti Ta Nb V Ti Nb Ta P Ti Ti Ti V Ti, ×4, 19.62, +5.5
Ti Ti P Ti Nb Nb V Ti Ti Ta P Ti Ta Ti V Ti, ×4, 19.63, +1.8
Ti Ta P Ti Ti Ta V Ti Ti Nb P Ti Ti Nb V Ti, Cm, ×2, 19.61, +5.5
Ti Ta P Ti Ta Ti V Ti Nb Ti P Ti Ti Nb V Ti, ×4, 19.62, +6.4
Ti Ti P Ti Ti Nb V Ti Ta Ta P Ti Nb Ti V Ti, ×4, 19.61, +7.1
Ti Ta P V Nb Ti V Ti Ti Nb P Ti Ta Ti Ti Ti, ×4, 19.61, +6.6
Ti Ti P Ti Ta Ti Ti V Ti Nb P Ti Ta Nb V Ti, ×4, 19.60, +5.8
Ti Nb P V Ti Ta V Ti Ti Ti P Ti Nb Ta Ti Ti, ×4, 19.58, +7.5
Ti Ti P Ti Nb Nb V Ti Ti Ta P Ti Ti Ta V Ti, ×4, 19.61, +3.9
Ti Ti P Ti Ti Ta Ti Ti Ti Nb P V Nb Ta V Ti, ×4, 19.57, +6.7
Ta Nb P Ti Ti Ti V Ti Ti Ti P Ti Ta Nb V Ti, ×4, 19.61, +6.6
Ti Ta P Ti Ti Nb V Ti Ti Nb P Ti Ti Ta V Ti, Cm, ×2, 19.64, +4.5
Ti Ti P V Ta Nb V Ti Ti Nb P Ti Ta Ti Ti Ti, ×4, 19.61, +3.8
Ti Ti P Ti Ta Nb V Ti Ti Ti P Ti Ta Nb V Ti, ×2, 19.64, +4.6
Ti Ta P Ti Ta Nb Ti Ti Ti Ti P V Nb Ti V Ti, ×4, 19.59, +7.2
Nb Ti P Ti Nb Ti V Ti Ti Ta P Ti Ta Ti V Ti, ×4, 19.61, +6.6
Ti Ti P Ti Nb Ta V Ti Ti Nb P Ti Ti Ta V Ti, ×4, 19.61, +2.6
Ti Ta P Ti Nb Nb V Ti Ti Ti P Ti Ta Ti Ti V, ×4, 19.59, +7.0
Ti Nb P Ti Ta Ta V Ti Nb Ti P Ti Ti Ti V Ti, ×4, 19.61, +7.2
Ti Ti P Ti Nb Nb Ti V Ti Ta P Ti Ta Ti V Ti, ×4, 19.60, +4.8
Ti Ta P V Ta Ti V Ti Ti Nb P Ti Nb Ti Ti Ti, ×4, 19.60, +6.6
Ti Ti P Ti Ta Ta V Ti Nb Ti P Ti Nb Ti V Ti, ×4, 19.61, +6.3
Ti Ta P Ti Nb Ta V Ti Ti Ti P Ti Nb Ti V Ti, Cm, ×2, 19.60, +6.1
Ti Ti P Ti Nb Ta Ti Ti Ti Ti P V Ta Nb V Ti, ×4, 19.60, +7.0
Ti Nb P Ti Ta Ti Ti V Ti Ta P Ti Nb Ti V Ti, ×4, 19.60, +7.0
Ti Ta P V Nb Ti V Ti Ti Ta P Ti Ti Nb Ti Ti, ×4, 19.57, +6.5
Ti Ta P Ti Ti Nb Ti V Ti Nb P Ti Ta Ti V Ti, ×4, 19.59, +6.3
Ti Nb P Ti Nb Ti V Ti Ti Ti P V Ta Ta Ti Ti, ×4, 19.57, +7.1
Ti Nb P Ti Ti Ti Ti V Ti Ta P Ti Ta Nb V Ti, ×4, 19.59, +6.3
Ti Ta P Ti Nb Nb Ti Ti Ti Ti P V Ta Ti V Ti, ×4, 19.59, +7.2
Ti Nb P Ti Nb Ti V Ti Ti Ta P Ti Ti Ta V Ti, ×4, 19.61, +4.1
Ti Ta P Ti Ti Ti V Ti Ti Nb P Ti Ta Nb Ti V, ×4, 19.59, +7.4
Ti Nb P Ti Nb Ti V Ti Ti Ta P Ti Ta Ti V Ti, ×4, 19.62, +3.3
Ti Nb P Ti Ti Ta V Ti Ti Ta P Ti Nb Ti V Ti, ×4, 19.61, +5.1
Ti Ti P Ti Nb Ti Ti Ti Ti Ta P V Ta Nb V Ti, ×4, 19.58, +6.8
Ti Ta P Ti Nb Ti V Ti Ti Ta P Ti Nb Ti V Ti, ×2, 19.62, +4.4
Ti Ti P V Ta Nb Ti V Ti Nb P Ti Ta Ti Ti Ti, ×4, 19.57, +7.3
Ti Nb P Ti Ta Nb V Ti Ti Ta P Ti Ti Ti V Ti, ×4, 19.62, +2.8
Ti Ti P Ti Ta Nb V Ti Ti Ta P Ti Nb Ti V Ti, ×4, 19.62, +1.2
Ti Nb P Ti Ta Ta Ti V Ti Ti P Ti Nb Ti V Ti, ×4, 19.59, +6.8
Ti Nb P Ti Ti Nb Ti Ti Ti Ta P V Ta Ti V Ti, ×4, 19.59, +7.1
Ti Ti P Ti Ta Ta V Ti Nb Nb P Ti Ti Ti V Ti, ×4, 19.61, +5.3
Ti Ti P V Ta Nb Ti Ti Ti Nb P Ti Ta Ti V Ti, ×4, 19.58, +5.7
Ti Ti P V Ta Ti V Ti Ti Nb P Ti Nb Ta Ti Ti, ×4, 19.59, +7.0
Nb Ti P Ti Nb Ta V Ti Ti Ta P Ti Ti Ti V Ti, ×4, 19.61, +6.0
Ti Nb P Ti Ti Ta V Ti Ti Nb P Ti Ti Ta V Ti, ×2, 19.62, +5.2
Ti Ta V Ti Nb Nb P Ti Ti Ta V Ti Ti Ti P Ti, ×4, 19.65, +7.4
Nb Ta P Ti Ti Ti V Ti Ti Ta P Ti Nb Ti V Ti, ×4, 19.62, +6.1
Ti Ti P Ti Nb Ta V Ti Ta Nb P Ti Ti Ti V Ti, ×4, 19.61, +6.2
Ti Ta P Ti Ti Ti Ti V Ti Nb P Ti Ta Nb V Ti, ×4, 19.58, +6.9
Ti Ti P V Nb Nb V Ti Ti Ta P Ti Ta Ti Ti Ti, ×4, 19.61, +5.8
Ti Ta P Ti Ta Nb V Ti Ti Ti P Ti Nb Ti V Ti, ×4, 19.62, +3.4
Ti Ta P Ti Nb Ti V Ti Ti Ti P Ti Ta Nb Ti V, ×4, 19.59, +4.3
Ti Nb P V Ta Ti V Ti Ti Ta P Ti Nb Ti Ti Ti, ×4, 19.59, +7.0
Ti Nb P Ti Ta Nb V Ti Ti Ti P Ti Ta Ti V Ti, Cm, ×2, 19.63, +2.2
Ti Ta P V Ti Nb V Ti Ti Nb P Ti Ta Ti Ti Ti, ×4, 19.61, +7.4
Ti Ti P Ti Ta Nb V Ti Ti Nb P Ti Ti Ta V Ti, ×4, 19.62, +2.6
Nb Ti P Ti Ti Ta V Ti Ti Nb P Ti Ta Ti V Ti, ×4, 19.62, +6.5
Ti Ti P V Ta Nb Ti Ti Ti Ta P Ti Nb Ti V Ti, ×4, 19.57, +7.2
Ti Nb P Ti Ti Ti Ti Ti Ti Ta P V Ta Nb V Ti, ×4, 19.59, +6.0
Ti Ti P Ti Nb Nb V Ti Ti Ta P Ti Ta Ti Ti V, ×4, 19.60, +5.8
Ti Ti P Ti Ta Nb V Ti Ti Nb P Ti Ta Ti V Ti, Cm, ×2, 19.65, 0.0
Ti Ta P Ti Ti Nb Ti Ti Ti Nb P V Ta Ti V Ti, ×4, 19.59, +6.2
Nb Ti P Ti Ti Ti V Ti Ti Ta P Ti Nb Ta V Ti, ×4, 19.61, +7.3
Ti Ta P Ti Nb Nb Ti Ti Ti Ta P V Ti Ti V Ti, ×4, 19.58, +7.2
Ti Nb P V Ta Ta V Ti Ti Ti P Ti Nb Ti Ti Ti, ×4, 19.58, +7.0
Ti Nb P Ti Ta Ti Ti Ti Ti Ti P Ti Ta Nb V V, ×4, 19.59, +5.8

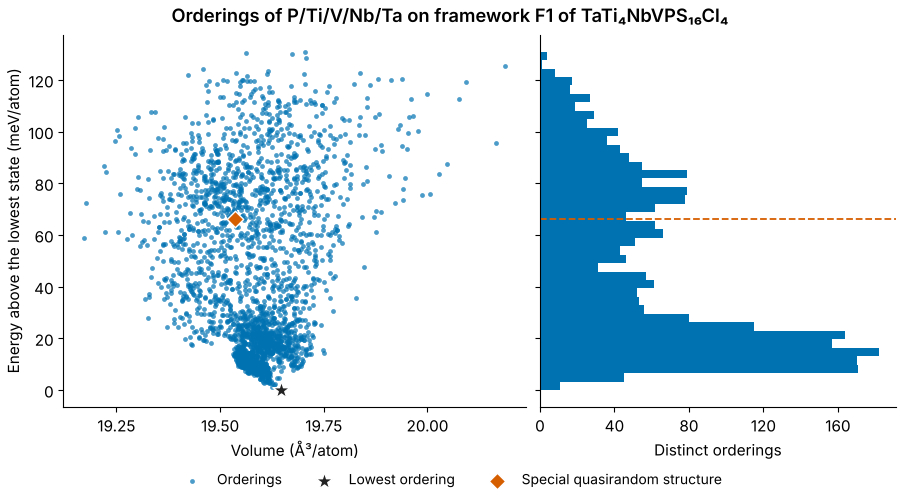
A sample of 2,442 orderings of P/Ti/V/Nb/Ta in the 56-atom cell of framework F1, weighted towards low energies, lies from 0.0 to +131.0 meV/atom once relaxed. The special quasirandom structure lies at +66.4.
